# Inelastic neutron scattering: Ca3Sc2P4O16, polymorph F1

The nominal charges in Ca3Sc2P4O16 are Ca +2, Sc +3, P +5 and O -2.

The phonons here are calculated in the learned interatomic potential that was used for the structure search.

A neutron that creates a phonon loses that phonon's energy, so the scattering at each momentum transfer Q maps the spectrum. For one mode of angular frequency ω and eigenvector e, the strength is |Σ b·exp(−Q·U·Q/2)·(Q·e)/√m|²·(n + 1)·ħ/(2ω). Σ runs over the primitive cell's N atoms, b is the natural element's coherent scattering length in pymatgen's table, U the atom's mean square displacement, m its mass and n the mode's occupation. The dynamical matrix is taken at Q with the atoms' positions in its phases, so e already holds the phase factor through which the atoms interfere. S(Q, E) is the sum of the strengths in an energy bin, averaged over the directions of Q, and divided by N and by the bin's width. Modes under 0.1 THz are left out.

Polymorph F1's values are those of ordering F1-1 (P1, 50 atoms) alone. It stands for 100% of the weight at 300 K, which is its own and that of any other orderings that weren't calculated and are assigned to it. It is periodic, so disorder among the sites isn't included.

## Polymorph F1

The phonons are the learned potential's, from a supercell of 3150 atoms. In each of 40 shells of Q, 0.25 1/Å thick, 100 vectors were drawn at random. The table gives S(Q, E) in thousandths of fm² per meV and atom, averaged over ranges of Q in 1/Å. Empty rows are skipped. Below the optical modes the scattering comes from few of the vectors, and is the least sure. Warming fills the low modes, but its thermal factor also weakens every one-phonon line, so the warm spectrum can lie under the cold one at high energies.

| Energy (meV) | 20 K, Q 0 to 2 | 20 K, Q 2 to 4 | 20 K, Q 4 to 6 | 20 K, Q 6 to 8 | 20 K, Q 8 to 10 | 300 K, Q 2 to 10 |
| --- | --- | --- | --- | --- | --- | --- |
| 0.0 to 2.6 | 0.1 | 1.6 | 10.0 | 10.0 | 40.4 | 119.2 |
| 2.6 to 5.2 | 0.5 | 3.2 | 16.3 | 18.6 | 25.1 | 78.1 |
| 5.2 to 7.7 | 0.9 | 8.9 | 27.1 | 43.8 | 64.5 | 117.8 |
| 7.7 to 10.3 | 2.0 | 23.7 | 60.8 | 98.8 | 161.0 | 211.7 |
| 10.3 to 12.9 | 2.7 | 26.9 | 72.7 | 127.8 | 182.8 | 206.6 |
| 12.9 to 15.5 | 2.8 | 32.1 | 82.9 | 145.6 | 221.6 | 207.3 |
| 15.5 to 18.1 | 2.5 | 27.9 | 74.1 | 129.3 | 196.2 | 164.5 |
| 18.1 to 20.7 | 2.4 | 22.3 | 60.3 | 100.0 | 157.4 | 118.3 |
| 20.7 to 23.2 | 2.6 | 23.5 | 63.1 | 110.1 | 170.8 | 117.5 |
| 23.2 to 25.8 | 2.6 | 22.9 | 62.3 | 104.3 | 159.0 | 104.3 |
| 25.8 to 28.4 | 2.5 | 20.4 | 55.0 | 91.0 | 143.0 | 88.2 |
| 28.4 to 31.0 | 2.3 | 18.6 | 47.4 | 83.3 | 123.6 | 74.6 |
| 31.0 to 33.6 | 2.0 | 14.6 | 38.4 | 64.0 | 104.0 | 58.0 |
| 33.6 to 36.2 | 1.7 | 12.1 | 32.8 | 57.6 | 87.9 | 48.7 |
| 36.2 to 38.7 | 2.1 | 13.1 | 37.3 | 62.7 | 95.5 | 52.5 |
| 38.7 to 41.3 | 1.5 | 9.7 | 26.1 | 43.2 | 69.5 | 36.6 |
| 41.3 to 43.9 | 1.4 | 8.7 | 22.9 | 39.2 | 66.7 | 33.1 |
| 43.9 to 46.5 | 1.0 | 5.8 | 16.4 | 27.1 | 44.2 | 22.1 |
| 46.5 to 49.1 | 0.7 | 3.6 | 10.8 | 17.2 | 28.5 | 13.9 |
| 49.1 to 51.7 | 1.2 | 6.5 | 18.3 | 30.8 | 46.5 | 21.3 |
| 51.7 to 54.2 | 0.8 | 4.9 | 13.0 | 24.0 | 35.8 | 15.8 |
| 54.2 to 56.8 | 1.0 | 5.5 | 15.5 | 26.1 | 40.0 | 17.8 |
| 56.8 to 59.4 | 1.6 | 7.1 | 19.9 | 36.2 | 54.5 | 24.2 |
| 59.4 to 62.0 | 0.8 | 4.2 | 11.4 | 20.1 | 30.6 | 13.5 |
| 62.0 to 64.6 | 0.2 | 1.1 | 2.9 | 5.0 | 8.1 | 3.4 |
| 67.2 to 69.7 | 0.5 | 3.2 | 12.3 | 18.2 | 32.2 | 12.8 |
| 69.7 to 72.3 | 1.0 | 5.5 | 19.9 | 29.9 | 50.8 | 20.9 |
| 72.3 to 74.9 | 0.5 | 3.0 | 11.0 | 16.9 | 30.7 | 12.3 |
| 74.9 to 77.5 | 0.6 | 3.3 | 12.0 | 18.8 | 31.4 | 12.8 |
| 77.5 to 80.1 | 0.7 | 3.5 | 13.5 | 20.1 | 35.1 | 14.3 |
| 80.1 to 82.7 | 0.5 | 2.1 | 8.1 | 12.6 | 21.4 | 8.9 |
| 82.7 to 85.2 | 0.3 | 1.2 | 4.4 | 7.3 | 12.9 | 5.0 |
| 113.7 to 116.2 | 0.1 | 0.3 | 0.8 | 2.0 | 2.2 | 1.1 |
| 116.2 to 118.8 | 0.1 | 0.5 | 1.2 | 2.6 | 3.5 | 1.6 |
| 118.8 to 121.4 | 0.1 | 0.6 | 1.4 | 2.8 | 3.7 | 1.7 |
| 121.4 to 124.0 | 0.5 | 1.5 | 3.9 | 8.6 | 11.9 | 5.2 |
| 124.0 to 126.6 | 1.1 | 4.4 | 10.1 | 22.4 | 30.7 | 13.3 |
| 126.6 to 129.2 | 0.6 | 3.7 | 6.8 | 16.5 | 21.1 | 9.3 |
| 129.2 to 131.7 | 0.4 | 3.4 | 5.2 | 14.4 | 16.2 | 7.7 |
| 131.7 to 134.3 | 0.2 | 2.9 | 4.0 | 11.0 | 12.4 | 6.0 |
| 134.3 to 136.9 | 0.1 | 0.9 | 1.2 | 3.7 | 3.7 | 1.9 |
| 136.9 to 139.5 | 0.2 | 2.2 | 2.9 | 8.2 | 8.6 | 4.3 |
| 139.5 to 142.1 | 0.1 | 0.8 | 1.0 | 2.7 | 2.8 | 1.4 |
| 142.1 to 144.7 | 0.1 | 1.7 | 2.2 | 6.2 | 7.2 | 3.4 |
| 144.7 to 147.2 | 0.2 | 1.9 | 2.6 | 7.0 | 7.5 | 3.7 |
| 147.2 to 149.8 | 0.0 | 0.5 | 0.7 | 1.8 | 1.7 | 0.9 |
| 149.8 to 152.4 | 0.0 | 0.0 | 0.0 | 0.1 | 0.1 | 0.0 |

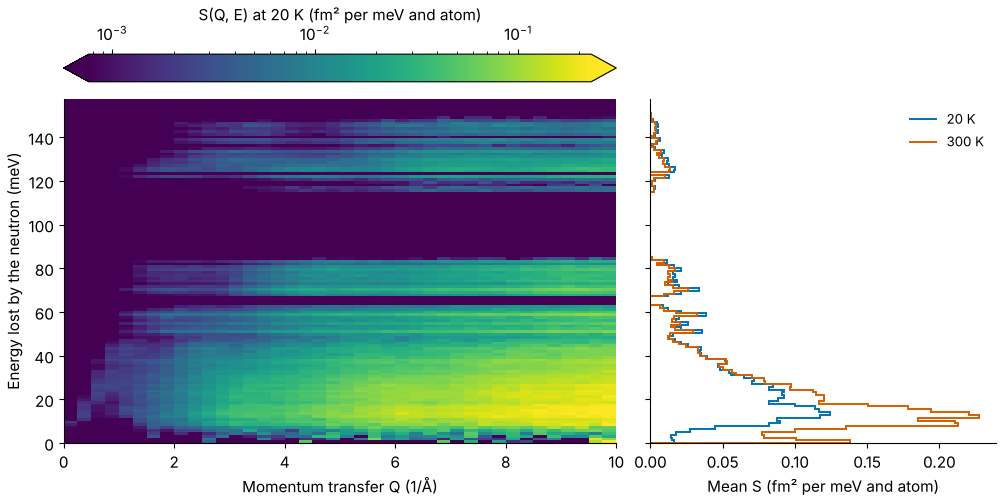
The coherent one-phonon scattering by a powder of F1 at 20 K (left, on a logarithmic scale), and its mean over Q from 2 to 10 1/Å at two temperatures (right). The speckle comes from sampling 100 vectors in each shell of Q.

These are the peaks of the mean spectrum at 20 K. A peak is a bin, 1.29 meV wide, that stands over three combined standard errors above the dip between it and any higher one. The search starts after the first bin that lies wholly above 0.1 THz, and at most the ten highest are listed.

| Energy (meV) | THz | S (fm² per meV and atom) | Standard error of S over ten batches of directions |
| --- | --- | --- | --- |
| 13.6 | 3.28 | 0.1244 | ±0.0022 |
| 21.3 | 5.15 | 0.0925 | ±0.0010 |
| 36.8 | 8.90 | 0.0524 | ±0.0008 |
| 51.0 | 12.34 | 0.0355 | ±0.0003 |
| 54.9 | 13.27 | 0.0257 | ±0.0005 |
| 58.8 | 14.21 | 0.0388 | ±0.0005 |
| 70.4 | 17.02 | 0.0334 | ±0.0004 |
| 74.3 | 17.96 | 0.0184 | ±0.0003 |
| 79.4 | 19.21 | 0.0208 | ±0.0003 |
| 125.9 | 30.45 | 0.0172 | ±0.0001 |

## Limits

The bars cover the sampling alone. Incoherent scattering, absorption, scattering by several phonons and the modes' widths are left out, as is which Q and E an instrument can reach. No separate long-range electric term is added to the phonons, so the splitting of longitudinal from transverse optical modes is missing at Γ and rough near it.
